# Piezoelectricity, polarisation and second harmonics: Rb3Sb5Br28, polymorph S1

The nominal charges in Rb3Sb5Br28 are Rb +1, Sb +5 and Br -1.

## Strained cells

The point group 1 has no inversion centre, so a strain can polarise the crystal. The relaxed cell was strained in each of the six ways, in both senses, with the atoms held at their fractional places. Each cell gave its polarisation as a Berry phase, its stress and its forces, in r²SCAN+rVV10 in our DFT code, on a mesh of 4×3×3 k-points. Shears are engineering strains, and a positive stress is a tension. The phases are along the cell's three vectors, in cycles, and only their changes mean anything. For each cell our DFT code printed the axis, the mesh, and the electronic, ionic and total phases, and returned the stress in GPa, as xx, yy, zz, yz, xz and xy, and the forces in eV/Å:

```
strain xx +1%
b1 4×3×3 0.76908427 142.73990682 143.50899109
b2 4×3×3 -0.36653109 154.58351974 154.21698865
b3 4×3×3 -0.14666285 146.06435475 145.91769190
stress 0.6399 0.1924 0.2273 0.0258 0.0318 -0.0208
Br1 0.06013 -0.00802 0.00200
Br2 0.00022 0.01089 0.01896
Br3 0.00232 -0.01187 0.01058
Br4 0.09273 -0.03609 -0.03470
Br5 0.00033 0.01456 -0.00446
Br6 -0.04577 0.01521 0.06118
Br7 0.08727 0.05579 -0.03678
Br8 -0.09952 -0.03913 -0.03526
Br9 -0.00153 0.00352 -0.00734
Br10 0.06441 -0.03801 -0.04359
Br11 -0.01284 0.00693 -0.01501
Br12 0.08385 0.02483 0.03215
Br13 -0.01549 -0.00525 -0.00080
Br14 -0.08647 -0.03466 -0.03132
Br15 -0.00448 0.02457 -0.00694
Br16 -0.09862 0.02853 0.03942
Br17 0.09986 0.01169 0.06629
Br18 0.06940 -0.06610 0.04011
Br19 -0.10960 0.03843 -0.08526
Br20 0.08376 -0.02769 0.06391
Br21 -0.09721 -0.02795 -0.04112
Br22 0.09436 0.03526 0.04661
Br23 -0.09226 0.04257 0.03418
Br24 0.09327 -0.03202 -0.03809
Br25 0.09227 -0.03360 -0.03063
Br26 0.22195 0.00471 -0.00578
Br27 0.09264 0.03159 0.03701
Br28 -0.28089 -0.00412 0.00850
Rb1 -0.00150 -0.00236 0.00178
Rb2 0.00384 -0.00729 0.00545
Rb3 -0.00040 0.00224 -0.00219
Sb1 0.00664 -0.00987 0.01041
Sb2 -0.15453 -0.00540 -0.02867
Sb3 -0.00654 0.02424 -0.01181
Sb4 0.01393 0.00999 0.00331
Sb5 -0.15552 0.00386 -0.02210

strain xx -1%
b1 4×3×3 0.76705937 142.73990682 143.50696619
b2 4×3×3 -0.36961824 154.58351974 154.21390150
b3 4×3×3 -0.14120681 146.06435475 145.92314794
stress -0.6880 -0.2072 -0.2488 -0.0306 -0.0343 0.0223
Br1 -0.06817 0.00785 -0.00107
Br2 -0.00095 -0.01071 -0.01841
Br3 -0.00151 0.01119 -0.01006
Br4 -0.09920 0.03919 0.03749
Br5 0.00064 -0.01610 0.00539
Br6 0.05122 -0.01698 -0.06619
Br7 -0.09126 -0.06113 0.03939
Br8 0.10518 0.04284 0.03908
Br9 0.00142 -0.00553 0.00826
Br10 -0.06664 0.03899 0.04691
Br11 0.01394 -0.00642 0.01457
Br12 -0.09025 -0.02908 -0.03481
Br13 0.01619 0.00576 0.00062
Br14 0.08999 0.03750 0.03248
Br15 0.00648 -0.02567 0.00680
Br16 0.10450 -0.03012 -0.04346
Br17 -0.10475 -0.01275 -0.07369
Br18 -0.07000 0.06840 -0.04184
Br19 0.11367 -0.04274 0.09134
Br20 -0.08744 0.03017 -0.06797
Br21 0.10343 0.03026 0.04440
Br22 -0.09807 -0.03815 -0.04956
Br23 0.09835 -0.04606 -0.03690
Br24 -0.09867 0.03372 0.04152
Br25 -0.09813 0.03839 0.03248
Br26 -0.24704 -0.00631 0.00367
Br27 -0.09880 -0.03274 -0.04052
Br28 0.31264 0.00537 -0.00825
Rb1 0.00135 0.00387 -0.00250
Rb2 -0.00309 0.00874 -0.00540
Rb3 0.00076 -0.00359 0.00246
Sb1 -0.00774 0.01135 -0.01180
Sb2 0.15897 0.00696 0.02965
Sb3 0.00522 -0.02416 0.01252
Sb4 -0.01339 -0.00966 -0.00352
Sb5 0.16116 -0.00268 0.02696

strain yy +1%
b1 4×3×3 0.76943059 142.73990682 143.50933741
b2 4×3×3 -0.36598874 154.58351974 154.21753100
b3 4×3×3 -0.14467574 146.06435475 145.91967901
stress 0.1923 0.5207 0.2224 -0.0555 -0.0030 -0.0001
Br1 0.00187 -0.09280 0.04790
Br2 -0.01148 0.04875 0.06006
Br3 -0.00292 -0.08279 0.04340
Br4 0.03142 -0.05590 -0.02108
Br5 0.01122 0.11036 -0.05500
Br6 -0.01981 0.04106 0.01928
Br7 0.05834 0.06497 -0.02102
Br8 -0.02608 -0.05267 -0.01949
Br9 -0.00301 0.09226 -0.04497
Br10 0.04255 -0.05265 -0.03395
Br11 -0.00910 0.12437 -0.06754
Br12 0.02014 0.03379 0.02137
Br13 -0.00700 -0.10342 0.04696
Br14 -0.03009 -0.04596 -0.02392
Br15 0.00747 0.19946 -0.06002
Br16 -0.02533 0.04971 0.02102
Br17 0.01850 -0.00429 0.00993
Br18 0.06270 -0.08080 0.04230
Br19 -0.02332 0.00716 -0.01220
Br20 0.02003 -0.00639 0.01122
Br21 -0.02164 -0.04186 -0.01428
Br22 0.02722 0.06181 0.02415
Br23 -0.03109 0.06113 0.02307
Br24 0.02609 -0.03626 -0.02028
Br25 0.02831 -0.04991 -0.02247
Br26 -0.01293 -0.00717 0.00460
Br27 0.02373 0.04402 0.02086
Br28 0.01424 0.00084 -0.00589
Rb1 -0.00306 -0.00039 0.00465
Rb2 0.00691 0.00607 -0.00237
Rb3 0.00438 -0.01037 0.00124
Sb1 0.00049 0.00000 -0.01252
Sb2 -0.10841 -0.03905 -0.06960
Sb3 0.00589 -0.03014 0.02200
Sb4 -0.00678 -0.01489 -0.00067
Sb5 -0.06945 -0.13808 0.08326

strain yy -1%
b1 4×3×3 0.76672561 142.73990682 143.50663242
b2 4×3×3 -0.37033979 154.58351974 154.21317995
b3 4×3×3 -0.14305713 146.06435475 145.92129763
stress -0.2074 -0.5565 -0.2432 0.0640 0.0031 -0.0012
Br1 -0.00176 0.09796 -0.05271
Br2 0.01250 -0.04948 -0.06209
Br3 0.00365 0.08804 -0.04721
Br4 -0.03480 0.05876 0.02223
Br5 -0.01153 -0.11780 0.06129
Br6 0.02277 -0.04116 -0.02013
Br7 -0.06114 -0.06774 0.02208
Br8 0.02747 0.05439 0.02154
Br9 0.00309 -0.10010 0.05002
Br10 -0.04370 0.05409 0.03506
Br11 0.00996 -0.13084 0.07280
Br12 -0.02224 -0.03474 -0.02292
Br13 0.00743 0.10993 -0.05176
Br14 0.03143 0.04803 0.02423
Br15 -0.00999 -0.22011 0.06780
Br16 0.02737 -0.05096 -0.02268
Br17 -0.01883 0.00429 -0.01145
Br18 -0.06679 0.08327 -0.04497
Br19 0.02261 -0.00791 0.01095
Br20 -0.01902 0.00632 -0.00968
Br21 0.02369 0.04344 0.01512
Br22 -0.02742 -0.06317 -0.02461
Br23 0.03424 -0.06336 -0.02456
Br24 -0.02755 0.03658 0.02136
Br25 -0.03035 0.05229 0.02264
Br26 0.01078 0.00639 -0.00631
Br27 -0.02595 -0.04430 -0.02214
Br28 -0.01399 -0.00115 0.00700
Rb1 0.00265 0.00052 -0.00534
Rb2 -0.00648 -0.00644 0.00336
Rb3 -0.00454 0.01176 -0.00191
Sb1 -0.00151 0.00072 0.01302
Sb2 0.11452 0.03890 0.07304
Sb3 -0.00772 0.03193 -0.02398
Sb4 0.00770 0.01659 -0.00022
Sb5 0.07344 0.15502 -0.08885

strain zz +1%
b1 4×3×3 0.76862198 142.73990682 143.50852879
b2 4×3×3 -0.36955482 154.58351974 154.21396492
b3 4×3×3 -0.14103744 146.06435475 145.92331731
stress 0.2290 0.2235 0.4862 0.0015 0.0169 -0.0181
Br1 0.00112 -0.04528 0.06468
Br2 -0.03320 0.07361 0.13378
Br3 -0.00017 -0.03991 0.07852
Br4 0.02686 -0.02262 -0.05474
Br5 0.00036 0.05267 -0.08421
Br6 -0.01198 0.00803 0.07214
Br7 0.03824 0.02290 -0.02528
Br8 -0.03133 -0.02297 -0.05716
Br9 0.00562 0.04543 -0.08295
Br10 0.05923 -0.05884 -0.07675
Br11 0.00165 0.06593 -0.09221
Br12 0.02701 0.01307 0.04951
Br13 0.00213 -0.05026 0.07523
Br14 -0.02382 -0.02167 -0.05873
Br15 -0.00186 0.03816 -0.01490
Br16 -0.02409 0.02161 0.06295
Br17 0.08026 0.01296 0.09156
Br18 0.02951 -0.03399 0.03543
Br19 -0.07548 0.02563 -0.05767
Br20 0.05594 -0.02622 0.03632
Br21 -0.03254 -0.02474 -0.06243
Br22 0.03788 0.02610 0.06662
Br23 -0.03102 0.02179 0.04793
Br24 0.02891 -0.02315 -0.06672
Br25 0.02969 -0.02420 -0.05365
Br26 -0.00463 0.00212 0.01160
Br27 0.02844 0.02025 0.06650
Br28 0.00986 -0.00586 -0.02364
Rb1 0.00460 0.00117 -0.00558
Rb2 -0.00186 0.00341 -0.00566
Rb3 -0.00268 -0.00328 0.00552
Sb1 -0.00634 0.00511 0.01105
Sb2 -0.05147 -0.06370 -0.12955
Sb3 -0.00977 -0.01533 0.01454
Sb4 0.00992 0.00500 0.01234
Sb5 -0.13499 0.01704 0.01568

strain zz -1%
b1 4×3×3 0.76747522 142.73990682 143.50738204
b2 4×3×3 -0.36674247 154.58351974 154.21677727
b3 4×3×3 -0.14673146 146.06435475 145.91762329
stress -0.2471 -0.2421 -0.5156 -0.0026 -0.0180 0.0203
Br1 -0.00101 0.04878 -0.06741
Br2 0.03604 -0.08082 -0.14216
Br3 0.00086 0.04240 -0.08211
Br4 -0.02977 0.02427 0.05598
Br5 0.00031 -0.05759 0.08883
Br6 0.01414 -0.00787 -0.07485
Br7 -0.03914 -0.02293 0.02545
Br8 0.03328 0.02436 0.06054
Br9 -0.00621 -0.05148 0.08850
Br10 -0.06262 0.06188 0.07990
Br11 -0.00184 -0.07097 0.09571
Br12 -0.03048 -0.01608 -0.05108
Br13 -0.00220 0.05437 -0.07924
Br14 0.02428 0.02317 0.05949
Br15 0.00197 -0.04017 0.01447
Br16 0.02605 -0.02238 -0.06599
Br17 -0.08457 -0.01441 -0.09800
Br18 -0.03057 0.03465 -0.03610
Br19 0.07738 -0.02730 0.05830
Br20 -0.05649 0.02741 -0.03578
Br21 0.03528 0.02645 0.06423
Br22 -0.03897 -0.02731 -0.06905
Br23 0.03412 -0.02334 -0.04921
Br24 -0.03043 0.02385 0.06895
Br25 -0.03197 0.02736 0.05422
Br26 0.00218 -0.00319 -0.01368
Br27 -0.03079 -0.02055 -0.06911
Br28 -0.00951 0.00697 0.02665
Rb1 -0.00546 -0.00089 0.00691
Rb2 0.00337 -0.00329 0.00786
Rb3 0.00305 0.00333 -0.00734
Sb1 0.00568 -0.00500 -0.01194
Sb2 0.05139 0.07008 0.13785
Sb3 0.00913 0.01800 -0.01509
Sb4 -0.00973 -0.00404 -0.01231
Sb5 0.14325 -0.01773 -0.01341

strain yz +2%
b1 4×3×3 0.76639039 142.73990682 143.50629721
b2 4×3×3 -0.36366287 154.58351974 154.21985687
b3 4×3×3 -0.14826215 146.06435475 145.91609261
stress 0.0483 -0.1393 -0.0167 0.4767 -0.0412 -0.0016
Br1 -0.01173 0.12927 -0.13469
Br2 -0.01556 0.10581 0.13908
Br3 0.00003 0.09948 -0.09605
Br4 0.03420 -0.05494 -0.05572
Br5 -0.01066 -0.14745 0.12551
Br6 -0.04276 0.04555 0.03818
Br7 -0.05410 -0.04006 0.03951
Br8 -0.04076 -0.04789 -0.05802
Br9 -0.00415 -0.12004 0.10647
Br10 0.05364 -0.05497 -0.08955
Br11 0.01973 -0.17176 0.17019
Br12 0.02364 0.04647 0.04737
Br13 -0.00119 0.14042 -0.13140
Br14 -0.03890 -0.07341 -0.05279
Br15 -0.00404 -0.12582 0.07639
Br16 -0.03955 0.05860 0.05298
Br17 0.00359 0.01618 0.02512
Br18 -0.07452 0.09508 -0.07321
Br19 0.09091 -0.02813 0.07664
Br20 -0.08187 0.01392 -0.06369
Br21 -0.03586 -0.04426 -0.06476
Br22 0.05410 0.05956 0.07255
Br23 -0.03106 0.05900 0.05768
Br24 0.03762 -0.05875 -0.04392
Br25 0.03260 -0.05240 -0.06731
Br26 0.03174 0.01825 -0.00360
Br27 0.03475 0.06331 0.04413
Br28 -0.00683 -0.01684 -0.01269
Rb1 0.00040 0.01506 -0.00248
Rb2 0.00500 -0.00931 0.00502
Rb3 -0.00017 0.00189 -0.00517
Sb1 0.01328 -0.04355 0.04446
Sb2 0.12785 -0.14025 -0.10636
Sb3 -0.04330 0.08961 -0.07580
Sb4 0.02022 0.01188 0.00878
Sb5 -0.04627 0.16048 0.00713

strain yz -2%
b1 4×3×3 0.76976646 142.73990682 143.50967327
b2 4×3×3 -0.37227475 154.58351974 154.21124499
b3 4×3×3 -0.13983623 146.06435475 145.92451852
stress -0.0643 0.0995 -0.0250 -0.4719 0.0413 0.0037
Br1 0.01100 -0.11631 0.12217
Br2 0.01883 -0.11458 -0.15541
Br3 0.00066 -0.08874 0.08463
Br4 -0.03821 0.05903 0.05998
Br5 0.00894 0.13275 -0.11156
Br6 0.04631 -0.04891 -0.04232
Br7 0.05010 0.03565 -0.03859
Br8 0.04385 0.05236 0.06217
Br9 0.00333 0.10430 -0.09329
Br10 -0.06061 0.05950 0.09589
Br11 -0.01762 0.15509 -0.15617
Br12 -0.02680 -0.05155 -0.05111
Br13 0.00207 -0.12573 0.11862
Br14 0.04102 0.07707 0.05647
Br15 0.00401 0.11566 -0.07505
Br16 0.04286 -0.06200 -0.05867
Br17 -0.00472 -0.01428 -0.02786
Br18 0.06951 -0.08963 0.07144
Br19 -0.08757 0.02804 -0.07507
Br20 0.07967 -0.01436 0.06409
Br21 0.03948 0.04854 0.06829
Br22 -0.05680 -0.06451 -0.07754
Br23 0.03548 -0.06364 -0.06174
Br24 -0.04048 0.06048 0.04914
Br25 -0.03591 0.05884 0.07149
Br26 -0.03378 -0.02075 0.00124
Br27 -0.03836 -0.06534 -0.04969
Br28 0.00653 0.01861 0.01622
Rb1 -0.00043 -0.01313 0.00124
Rb2 -0.00394 0.00906 -0.00441
Rb3 0.00041 -0.00207 0.00499
Sb1 -0.01380 0.04558 -0.04381
Sb2 -0.12037 0.14777 0.12303
Sb3 0.04123 -0.08651 0.07265
Sb4 -0.02015 -0.01003 -0.00813
Sb5 0.05427 -0.15629 -0.01334

strain xz +2%
b1 4×3×3 0.76613658 142.73990682 143.50604340
b2 4×3×3 -0.37385187 154.58351974 154.20966788
b3 4×3×3 -0.13489257 146.06435475 145.92946218
stress 0.0459 -0.0143 0.0152 -0.0440 0.4644 0.0607
Br1 0.04944 0.00529 0.00107
Br2 0.02675 -0.02385 -0.06933
Br3 0.03285 -0.00534 0.00327
Br4 -0.07985 0.02988 0.07592
Br5 -0.02929 -0.01044 0.00745
Br6 0.12043 -0.04807 -0.06762
Br7 -0.07540 -0.05192 0.06976
Br8 -0.08900 -0.03558 -0.08554
Br9 -0.02899 -0.00057 0.00670
Br10 -0.09716 0.06854 0.11707
Br11 -0.05312 -0.00288 0.01066
Br12 0.06989 0.01764 0.08292
Br13 0.02884 0.00719 -0.00218
Br14 -0.08362 -0.03992 -0.06737
Br15 -0.01119 -0.02011 0.00387
Br16 0.10591 -0.04087 -0.08508
Br17 0.12106 0.01225 0.14291
Br18 0.05523 -0.06069 0.06388
Br19 -0.19443 0.08437 -0.17033
Br20 0.16940 -0.07635 0.13479
Br21 -0.08776 -0.02669 -0.09085
Br22 0.10852 0.05200 0.09230
Br23 0.07797 -0.03319 -0.08176
Br24 -0.10227 0.03561 0.07700
Br25 -0.08642 0.03761 0.08681
Br26 -0.02671 0.00868 -0.00017
Br27 0.09728 0.04078 0.07275
Br28 0.00797 -0.00132 -0.00079
Rb1 0.00642 0.00028 0.01103
Rb2 0.01403 0.00074 -0.00932
Rb3 -0.00698 -0.00253 -0.00664
Sb1 0.00494 -0.01086 0.01140
Sb2 -0.02029 0.14423 -0.07718
Sb3 -0.01149 -0.01543 -0.00975
Sb4 0.00246 0.01310 0.01606
Sb5 -0.01544 -0.05162 -0.26368

strain xz -2%
b1 4×3×3 0.76995836 142.73990682 143.50986518
b2 4×3×3 -0.36256732 154.58351974 154.22095242
b3 4×3×3 -0.15264117 146.06435475 145.91171358
stress -0.0865 -0.0022 -0.0546 0.0385 -0.4717 -0.0575
Br1 -0.04928 -0.00503 -0.00463
Br2 -0.02595 0.02193 0.06915
Br3 -0.03206 0.00724 -0.00634
Br4 0.07249 -0.02537 -0.06921
Br5 0.03033 0.00791 -0.00339
Br6 -0.11832 0.04850 0.05603
Br7 0.07072 0.04716 -0.06756
Br8 0.09769 0.04079 0.09358
Br9 0.02831 -0.00322 -0.00262
Br10 0.08966 -0.06290 -0.10805
Br11 0.05097 0.00309 -0.00857
Br12 -0.07917 -0.02340 -0.08929
Br13 -0.02913 -0.00496 -0.00097
Br14 0.08637 0.04596 0.07273
Br15 0.01080 0.01841 -0.00315
Br16 -0.10031 0.03680 0.07620
Br17 -0.13880 -0.01434 -0.15989
Br18 -0.06002 0.06545 -0.06656
Br19 0.21552 -0.09438 0.18322
Br20 -0.18221 0.08304 -0.14145
Br21 0.09653 0.03197 0.09953
Br22 -0.11572 -0.05679 -0.10107
Br23 -0.06999 0.02828 0.07568
Br24 0.09624 -0.03158 -0.06816
Br25 0.07851 -0.03153 -0.08152
Br26 0.02712 -0.00890 -0.00127
Br27 -0.10377 -0.04457 -0.08141
Br28 -0.00942 0.00182 0.00310
Rb1 -0.00774 -0.00036 -0.01132
Rb2 -0.01264 -0.00043 0.00940
Rb3 0.00779 0.00284 0.00651
Sb1 -0.00607 0.01149 -0.01349
Sb2 0.02909 -0.14500 0.07763
Sb3 0.01237 0.01624 0.01147
Sb4 -0.00333 -0.01241 -0.01699
Sb5 0.04346 0.04622 0.27273

strain xy +2%
b1 4×3×3 0.76818070 142.73990682 143.50808752
b2 4×3×3 -0.36345638 154.58351974 154.22006337
b3 4×3×3 -0.14466723 146.06435475 145.91968752
stress -0.0570 -0.0139 -0.0474 -0.0053 0.0584 0.4002
Br1 -0.05359 0.00064 0.00414
Br2 0.01128 -0.02160 -0.01343
Br3 -0.03203 0.00143 -0.00383
Br4 -0.09775 0.09012 0.04001
Br5 0.05331 0.02070 -0.00614
Br6 0.05462 -0.05169 -0.05956
Br7 0.10765 0.09291 -0.04297
Br8 -0.09429 -0.06654 -0.04010
Br9 0.02671 -0.00830 0.00018
Br10 -0.06245 0.07842 0.06281
Br11 0.04223 -0.01726 0.00689
Br12 0.07611 0.04972 0.03408
Br13 -0.03713 -0.02222 0.00642
Br14 -0.07319 -0.08619 -0.02780
Br15 0.03041 0.02745 -0.01128
Br16 0.07456 -0.07963 -0.03899
Br17 0.01109 0.02669 0.00212
Br18 -0.11527 0.14157 -0.07374
Br19 0.09680 -0.03808 0.07965
Br20 -0.05844 0.02027 -0.05656
Br21 -0.08069 -0.06953 -0.04599
Br22 0.08345 0.07295 0.04995
Br23 0.10205 -0.09827 -0.04127
Br24 -0.07422 0.07835 0.03614
Br25 -0.10102 0.08646 0.03592
Br26 0.00989 -0.01314 0.00951
Br27 0.06692 0.07700 0.02904
Br28 -0.01986 0.01211 0.00192
Rb1 -0.01133 -0.00458 -0.00022
Rb2 -0.00897 0.01746 0.00367
Rb3 0.00866 0.00903 -0.00180
Sb1 0.01423 -0.00086 0.00597
Sb2 0.01189 -0.23463 0.13858
Sb3 -0.00019 0.00518 -0.04070
Sb4 0.02838 0.01209 0.01773
Sb5 0.01020 -0.10805 -0.06034

strain xy -2%
b1 4×3×3 0.76765157 142.73990682 143.50755838
b2 4×3×3 -0.37284967 154.58351974 154.21067007
b3 4×3×3 -0.14289036 146.06435475 145.92146439
stress 0.0291 -0.0160 0.0294 -0.0001 -0.0597 -0.3986
Br1 0.05462 0.00299 -0.00403
Br2 -0.01157 0.02197 0.01328
Br3 0.03197 0.00175 0.00249
Br4 0.08970 -0.08331 -0.03550
Br5 -0.05288 -0.02551 0.00729
Br6 -0.05127 0.04653 0.05504
Br7 -0.11928 -0.10411 0.04964
Br8 0.09933 0.07324 0.04591
Br9 -0.02650 0.00270 0.00283
Br10 0.05889 -0.07557 -0.05747
Br11 -0.04250 0.01361 -0.00802
Br12 -0.08142 -0.05744 -0.03819
Br13 0.03995 0.02507 -0.00665
Br14 0.07887 0.09211 0.03152
Br15 -0.03117 -0.02915 0.01148
Br16 -0.06650 0.07516 0.03353
Br17 -0.01070 -0.02592 -0.00409
Br18 0.10581 -0.12919 0.06621
Br19 -0.09355 0.03782 -0.07588
Br20 0.05624 -0.02053 0.05434
Br21 0.08701 0.07384 0.05035
Br22 -0.08740 -0.07880 -0.05505
Br23 -0.09607 0.08991 0.03597
Br24 0.06804 -0.07404 -0.03195
Br25 0.09656 -0.07861 -0.03290
Br26 -0.00960 0.01317 -0.01091
Br27 -0.07391 -0.08217 -0.03347
Br28 0.01771 -0.01262 -0.00074
Rb1 0.01173 0.00546 0.00102
Rb2 0.00891 -0.01636 -0.00205
Rb3 -0.00908 -0.00930 0.00038
Sb1 -0.01586 0.00391 -0.00584
Sb2 0.01108 0.23520 -0.13710
Sb3 -0.00111 -0.00728 0.04068
Sb4 -0.02881 -0.01028 -0.01869
Sb5 -0.00721 0.10573 0.05662
```

A change of one cycle is a polarisation of one electron's charge times that vector over the volume. For the strain xz the phases change by -0.00382, -0.01128, 0.01775 over 4%. Multiplying by the unstrained vectors, dividing by 1239.52 Å³ and by the strain, and taking 1 e/Å² as 16.022 C/m² gives 0.000, -0.019, 0.064 C/m² along x, y and z. Here and below a 3×6 matrix has the polarisation along x, y and z as rows and the strains xx, yy, zz, yz, xz and xy as columns. With the atoms held, and averaged over the symmetry, the piezoelectric tensor e in C/m² is:

```
 0.004   0.022   0.016  -0.011   0.000   0.010
 0.008   0.030  -0.006   0.022  -0.019   0.035
-0.040  -0.012   0.041  -0.031   0.064  -0.007
```

Real atoms don't stay put. The strain's forces on them, Λ, shift them by Φ⁻¹Λ, where Φ is the force constants, and the Born charges turn those shifts into a polarisation. The shifts, in Å for a strain of 1, are the following for one atom of each site, along x, y and z:

| Site | xx | yy | zz | yz | xz | xy |
| --- | --- | --- | --- | --- | --- | --- |
| Br1 | 2.13 -1.18 1.75 | 0.97 -2.09 0.11 | 1.66 -0.62 1.30 | 1.00 1.15 0.52 | 2.59 -0.41 0.90 | -2.18 -0.63 -1.45 |
| Br2 | -1.62 0.44 -0.34 | -0.75 0.51 0.22 | -1.14 -0.14 -0.27 | 0.61 0.82 0.05 | -1.43 0.51 -2.33 | 0.48 -0.50 1.13 |
| Br3 | 0.78 1.38 -0.44 | -0.11 -0.37 0.13 | -0.14 -0.10 1.29 | -0.12 1.24 -0.05 | 0.83 0.24 0.34 | 0.10 -1.02 -0.63 |
| Br4 | 1.50 1.04 -0.51 | -0.50 -2.12 0.55 | 0.21 0.70 -1.72 | -0.24 -0.66 -0.91 | -1.18 -0.32 1.01 | -0.66 0.29 -0.53 |
| Br5 | 1.71 2.49 1.16 | 0.89 1.18 0.15 | -1.46 -0.06 -1.78 | 0.78 -0.17 1.13 | 1.02 0.75 0.36 | 2.07 0.48 0.37 |
| Br6 | -1.18 1.01 0.29 | -0.84 1.35 -0.56 | 0.46 0.03 1.07 | -0.63 0.86 -0.16 | 0.24 0.07 -0.04 | 1.39 -1.72 0.53 |
| Br7 | 0.89 0.79 0.14 | 0.09 0.90 1.14 | 0.56 -1.41 -0.88 | 0.34 0.83 -0.24 | 2.26 0.81 1.73 | -0.59 0.03 0.52 |
| Br8 | -0.93 -1.69 1.88 | 0.26 -1.90 0.28 | 0.15 0.50 -0.60 | -0.03 -1.23 0.63 | 0.27 -0.66 0.36 | -2.35 0.03 -0.62 |
| Br9 | 0.10 -1.56 1.42 | -0.70 1.34 -0.09 | 0.17 0.75 -0.38 | -0.15 -1.68 0.84 | -0.06 -0.71 0.88 | -0.62 0.42 -0.32 |
| Br10 | 4.43 -0.98 -0.79 | 1.08 -3.06 0.49 | -1.97 -0.81 1.68 | -0.47 0.72 -0.53 | 2.08 -0.90 0.57 | 1.54 1.72 -0.48 |
| Br11 | -2.43 0.27 -1.46 | -1.02 2.60 -0.35 | 0.82 0.59 -1.36 | -0.50 -2.00 -0.12 | -2.68 -0.19 -0.08 | 1.77 0.38 0.92 |
| Br12 | 2.80 -0.98 0.50 | -0.40 0.07 0.74 | -0.63 0.82 0.72 | 0.55 -0.46 0.62 | 1.06 -0.61 1.23 | 1.37 0.01 -0.12 |
| Br13 | -1.93 0.42 -1.66 | -1.59 -2.05 0.12 | 1.05 -0.37 1.30 | -0.71 0.51 -1.69 | -1.07 0.62 -0.09 | -0.30 -0.54 -0.41 |
| Br14 | -2.09 0.17 0.74 | -0.07 -0.57 -0.14 | 1.10 0.21 -1.55 | -0.28 -1.66 0.15 | -1.77 -0.47 0.56 | -0.22 -0.54 -0.24 |
| Br15 | -1.47 -1.81 -0.18 | 1.30 1.79 -2.21 | -1.05 0.81 0.40 | -0.58 -0.41 3.86 | 0.48 -1.27 -0.90 | 0.52 0.30 -1.02 |
| Br16 | -1.12 -1.41 1.74 | -0.20 0.44 0.15 | 1.28 -0.19 2.75 | 0.58 0.53 1.12 | 1.94 -0.60 0.57 | -0.38 -0.94 0.01 |
| Br17 | -0.58 -1.88 -0.60 | 0.55 0.38 -0.95 | 0.35 1.84 2.12 | -0.43 -1.54 1.34 | -3.93 -2.04 1.80 | -0.72 1.41 -0.27 |
| Br18 | -0.75 0.44 -0.20 | 1.51 -0.86 1.55 | -2.24 -1.52 -0.66 | -1.88 0.61 -3.18 | -2.99 0.05 -0.37 | 0.82 0.48 1.64 |
| Br19 | -1.70 -1.40 -3.63 | -2.03 -1.54 -0.67 | -1.08 -0.07 0.50 | 0.46 0.17 -0.54 | -1.42 -0.41 -1.89 | 1.86 1.40 2.81 |
| Br20 | -1.46 -0.11 -1.01 | -0.99 -0.10 -0.84 | 0.25 0.27 0.22 | -0.39 -0.05 -0.31 | -0.97 -0.17 -0.45 | 1.78 -0.41 0.92 |
| Br21 | -2.14 4.02 -1.28 | -0.56 -0.45 -0.28 | 0.30 -1.41 -1.11 | -0.31 1.07 -1.07 | -1.12 2.53 -1.13 | -0.36 -0.08 -0.26 |
| Br22 | 1.70 1.77 -1.87 | -0.81 2.69 -0.24 | 0.54 -0.55 1.97 | -0.43 1.17 -0.05 | 0.42 0.66 -0.26 | 1.32 -0.46 0.62 |
| Br23 | -0.55 1.90 0.45 | -0.11 1.43 -0.01 | -0.92 -1.09 0.97 | 0.78 1.10 0.74 | 1.14 1.75 -0.66 | 1.56 -0.78 0.26 |
| Br24 | 0.84 1.11 -1.41 | 0.05 0.25 -0.08 | 0.36 0.00 -1.07 | -0.29 -1.31 0.11 | -2.04 0.19 0.17 | -0.11 0.94 -0.71 |
| Br25 | 2.61 -1.16 2.22 | 0.17 -0.69 -0.16 | 0.11 0.89 -2.05 | -0.11 -1.44 -0.28 | 0.44 -0.71 1.59 | -2.10 1.24 -1.65 |
| Br26 | -0.31 -1.10 1.18 | 1.88 -0.53 0.38 | 1.15 -0.11 -0.02 | 0.84 0.62 0.12 | 1.49 -0.20 0.38 | -1.90 -0.26 0.28 |
| Br27 | 1.95 -0.08 1.46 | -0.08 1.00 -0.03 | 0.83 -0.29 1.86 | 0.73 0.76 -0.04 | 1.98 0.02 1.02 | -0.48 0.12 -0.76 |
| Br28 | -2.68 0.70 0.87 | 1.72 1.09 -0.21 | 1.23 0.59 -4.04 | 0.92 0.12 -1.81 | 1.69 0.88 -1.66 | -1.96 0.34 1.60 |
| Rb1 | -0.41 -1.05 0.42 | -0.68 0.86 1.04 | 1.08 -0.20 -1.85 | -0.29 0.80 -0.47 | 0.00 0.07 0.21 | -0.67 -0.51 -0.39 |
| Rb2 | 2.62 -2.91 2.84 | 0.46 1.22 -0.13 | -1.68 0.61 -2.35 | 0.76 -0.04 0.20 | 1.52 0.02 0.63 | -1.05 0.62 -1.01 |
| Rb3 | 0.69 1.93 -1.09 | 0.43 -1.71 0.43 | 0.38 -0.59 2.47 | 0.42 -1.04 0.30 | 0.16 0.04 0.22 | 0.06 0.39 -0.35 |
| Sb1 | 0.71 -1.16 1.73 | 0.05 -0.26 0.05 | 0.58 0.00 0.49 | 0.30 -0.44 0.55 | 1.10 -0.60 0.86 | -1.31 0.00 -0.71 |
| Sb2 | -1.51 0.92 -0.79 | 0.21 -1.07 0.63 | -1.12 -0.61 -1.92 | -0.44 1.50 -1.96 | -0.17 2.04 -2.75 | -0.02 -1.65 1.92 |
| Sb3 | -0.21 1.20 -0.76 | -0.31 0.90 -0.36 | 0.50 0.35 0.09 | -0.45 -0.19 -0.01 | -0.76 0.08 0.08 | 0.64 -0.36 0.00 |
| Sb4 | 0.25 1.40 -0.32 | -0.44 -0.44 0.19 | -0.29 -0.15 -0.12 | 0.19 0.19 -0.19 | -0.05 0.72 0.22 | 0.56 -0.17 -0.17 |
| Sb5 | -0.62 -2.94 -2.44 | 0.58 -0.22 -1.04 | -1.38 1.32 2.53 | -0.49 -0.46 1.34 | -1.07 -1.79 -3.07 | 0.16 -0.04 -1.41 |

They add this to e, in C/m²:

```
-0.029   0.006  -0.084   0.039  -0.007  -0.061
-0.086  -0.073  -0.013   0.005   0.015  -0.044
-0.015   0.026  -0.003  -0.010  -0.137  -0.022
```

So the whole tensor is:

```
-0.025   0.028  -0.068   0.027  -0.007  -0.051
-0.078  -0.044  -0.018   0.027  -0.004  -0.010
-0.054   0.015   0.038  -0.041  -0.072  -0.028
```

Its largest entry has a size of 0.08 ± 0.01 C/m². None of the tests changes it in these digits.

The same shifts lower the elastic constants by ΛᵀΦ⁻¹Λ/V, from a mean of 56.8 GPa for C₁₁, C₂₂ and C₃₃ with the atoms held to 17.1. At zero field, in GPa, they are:

```
16.7   8.0  11.2  -0.4  -1.9  -0.1
 8.0  18.5   7.2   0.6  -0.2   0.9
11.2   7.2  16.2   1.0   0.4   0.0
-0.4   0.6   1.0   5.3  -0.9   0.3
-1.9  -0.2   0.4  -0.9   4.3   0.6
-0.1   0.9   0.0   0.3   0.6   4.2
```

The response to a stress is d = e C⁻¹, in pC/N:

```
  2.94    4.10   -8.63    8.05    4.24  -14.03
 -7.53   -0.82    4.33    3.23   -3.75   -2.09
-19.67    3.31   16.35  -17.51  -30.16   -2.77
```

Over all directions, the largest longitudinal coefficient, the charge on two faces for a force across them, is 25.1 ± 0.8 pC/N, along (-0.34, -0.22, 0.91). Worked out again, it changes by 0.77 with every frequency raised by 0.09%, as the tests moved the first frozen mode, with its noise added in quadrature; by 0.13 with the Born charges raised by the program's estimate of their error. In quadrature those give 0.78. The strained cells' mesh, cutoff and step weren't tested, and aren't in these error bars. In Kelvin's form, which doubles the shear constants, the lowest eigenvalue of the elastic constants is 3.4 GPa.

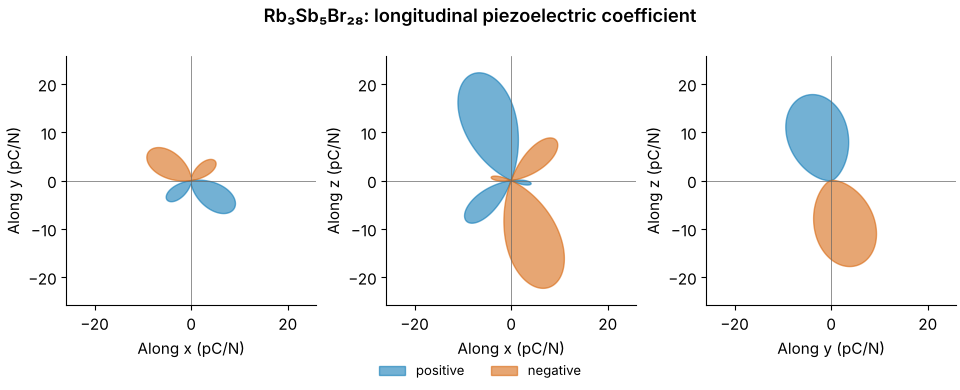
The longitudinal piezoelectric coefficient of polymorph S1 of Rb3Sb5Br28 in the three Cartesian planes. The distance from the centre is its size along that direction, and the colour its sign. A plane that looks empty has almost none.

## Polarisation

The point group 1 is polar. A polarisation has a meaning only against a non-polar reference, and the nearest centrosymmetric arrangement that was found in this cell needs an atom to move by 1.94 Å, so none is given.

## Second harmonics

Third-order perturbation theory in r²SCAN gives the electrons' static second-order susceptibility, half of which is the second-harmonic tensor. In pm/V, with the harmonic's polarisation as rows and the pump's pairs xx, yy, zz, yz, xz and xy as columns, it returned the susceptibility:

```
-18.8375  -30.8985    3.7794  -10.5948   27.1954   -0.8970
 -0.8970   55.9781   78.6060  -59.2791  -10.5948  -30.8985
 27.1954  -59.2791  -33.7278   78.6060    3.7794  -10.5948
```

Halved and averaged over the symmetry, that is:

```
 -9.419  -15.449    1.890   -5.297   13.598   -0.448
 -0.448   27.989   39.303  -29.640   -5.297  -15.449
 13.598  -29.640  -16.864   39.303    1.890   -5.297
```

The largest static second-harmonic coefficient is d₂₃ = 39.30 ± 0.06 pm/V, and the root mean square for a powder is 39.4. That error bar is the program's own estimate, and leaves out the cutoff and the relaxation's tolerance, which can matter more. These are the limits at long wavelength. The indices' dispersion, which decides whether the phases can be matched, isn't included.

The error bars are numerical, and rounded up. They leave out the functional's own error, which is usually the larger, and all effects of temperature.

These are this log's own runs. The modes and the unstrained crystal's tensors are from those of the earlier logs, whose wall times name their builds.

```
Our DFT code, r²SCAN+rVV10, the stress and forces of a strained cell: 36 atoms (P1 at rest), 4×3×3 k-points, 500 eV, 24 s (median of 12 runs) on one NVIDIA H100 GPU
```

## Limits

All values are at 0 K, for a single domain.
